# The vibrations of BaSrV3PbO9

The nominal charges in BaSrV3PbO9 are Ba +2, Sr +2, V +4, Pb +2 and O -2. These are the harmonic vibrations of its low states, in a learned interatomic potential.

## S1, at 0.0 meV/atom

Harmonic phonons, in a supercell of 180 atoms: the mean frequency is 9.80 THz and the highest 28.46 THz.
At the few wave vectors tested for instability, no mode lies below 0.3i THz.
The zero-point energy is 60.8 meV/atom. The vibrational free energy is 30.3 meV/atom at 300 K and -191.3 at 900 K, with entropies of 2.57 and 5.56 k per atom.

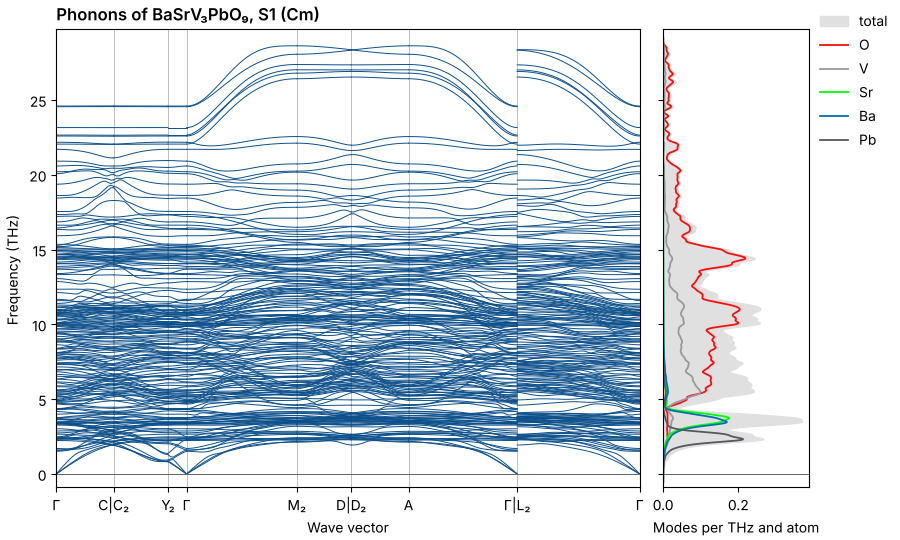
The phonon dispersion of S1, the lowest state, and its density of states by element, from finite displacements in a supercell of 960 atoms in the learned potential, with no splitting of longitudinal and transverse optical modes at Γ. No branch is imaginary. The top tenth of the frequency range, which ends near 28.6 THz, is 80% O and 20% V by kinetic energy, and the lowest 15% of the modes are 41% Pb, 25% Ba and 21% Sr.

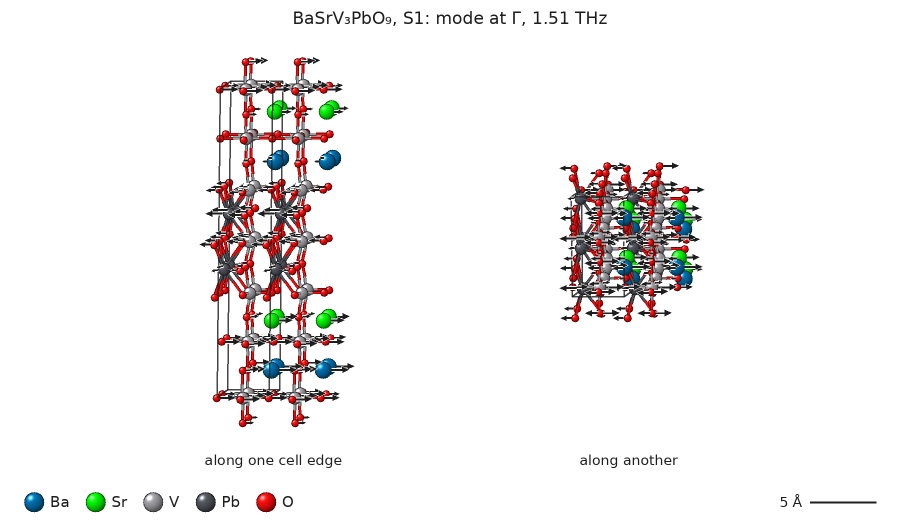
The lowest optical mode at Γ, in S1: 1.51 THz (50 cm⁻¹). By kinetic energy it is 34% Pb, 23% Ba, 18% V, 14% O and 11% Sr. The arrows give the atoms' displacements, much enlarged and seen along two edges of the cell. Those under 15% of the largest are left out.

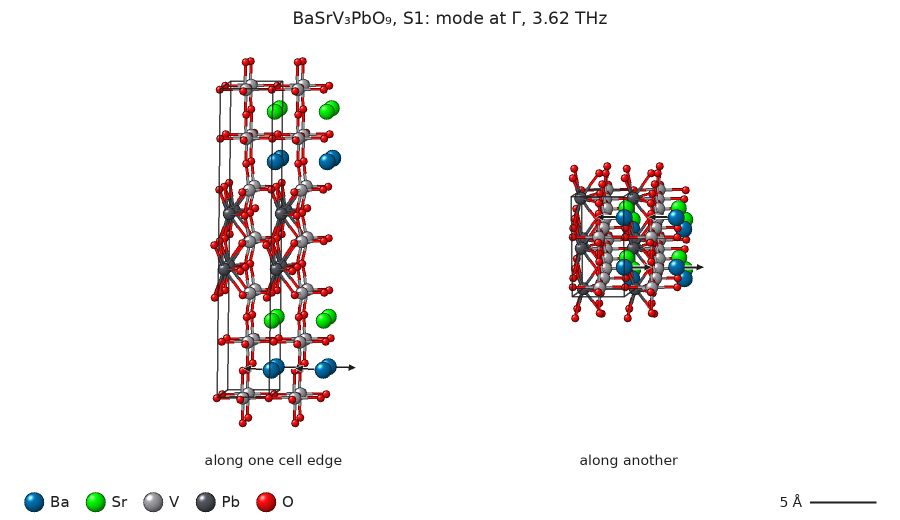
The mode at Γ in which Ba carries most of the motion, in S1: 3.62 THz (121 cm⁻¹). By kinetic energy it is 99% Ba. The arrows give the atoms' displacements, much enlarged and seen along two edges of the cell. Those under 15% of the largest are left out.

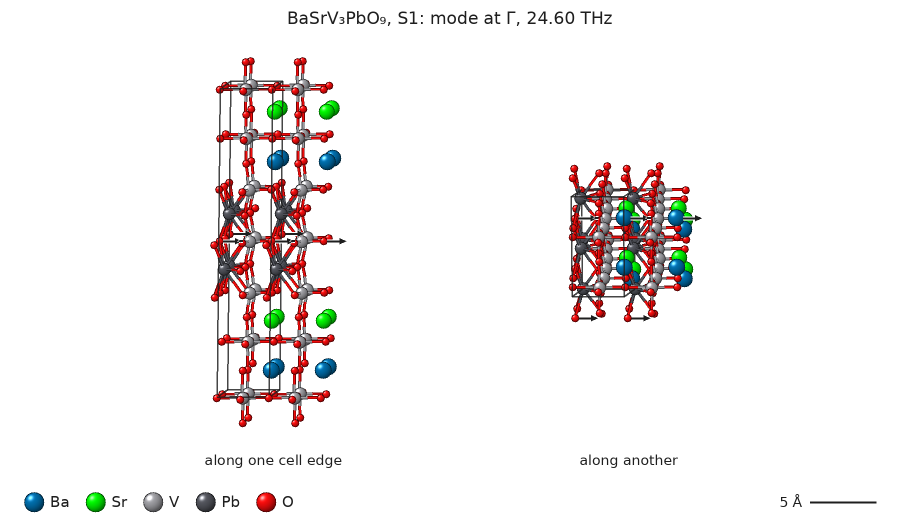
The highest mode at Γ, in S1: 24.60 THz (820 cm⁻¹). By kinetic energy it is 80% O and 20% V. The arrows give the atoms' displacements, much enlarged and seen along two edges of the cell. Those under 15% of the largest are left out.

## S13, at +0.9 meV/atom

Harmonic phonons, in a supercell of 180 atoms: the mean frequency is 9.81 THz and the highest 28.49 THz.
At the few wave vectors tested for instability, no mode lies below 0.3i THz.
On the mesh, 0.1% of the modes came out below 0.3i THz. Imaginary modes count as real in what follows.
The zero-point energy is 60.9 meV/atom. The vibrational free energy is 30.4 meV/atom at 300 K and -190.9 at 900 K, with entropies of 2.56 and 5.55 k per atom.

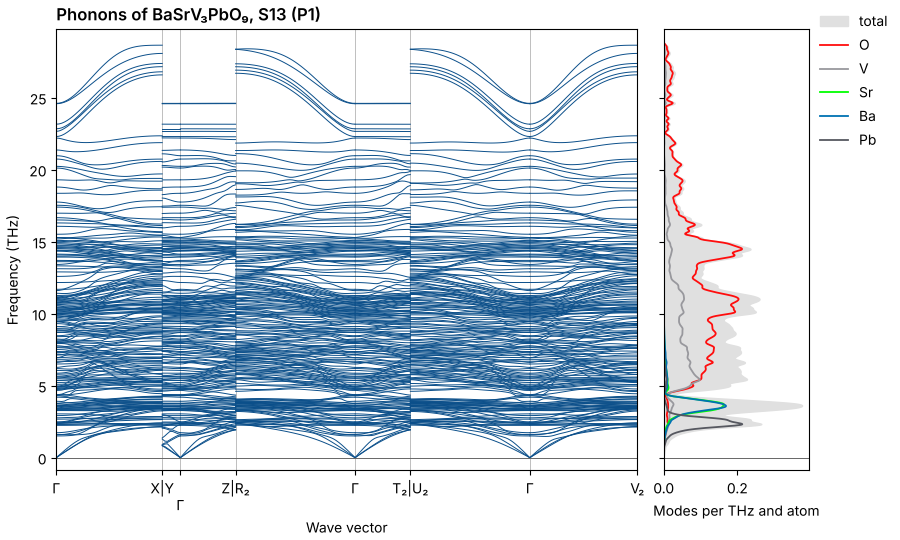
The phonon dispersion of S13, at +0.9 meV/atom, and its density of states by element, from finite displacements in a supercell of 960 atoms in the learned potential, with no splitting of longitudinal and transverse optical modes at Γ. No branch is imaginary. The top tenth of the frequency range, which ends near 28.6 THz, is 80% O and 20% V by kinetic energy, and the lowest 15% of the modes are 41% Pb, 23% Ba and 23% Sr.

## S14, at +0.9 meV/atom

Harmonic phonons, in a supercell of 180 atoms: the mean frequency is 9.77 THz and the highest 28.47 THz.
This small supercell only interpolates most wave vectors, so imaginary modes in it are weak evidence of instability. They came out at q = (0.5, 0.5, 0.5), 2.37i THz (its cell is too large to follow); q = (0.5, 0.5, 0), 2.37i THz (its cell is too large to follow).
On the mesh, 0.1% of the modes came out below 0.3i THz. Imaginary modes count as real in what follows.
The zero-point energy is 60.6 meV/atom. The vibrational free energy is 30.0 meV/atom at 300 K and -191.9 at 900 K, with entropies of 2.57 and 5.56 k per atom.

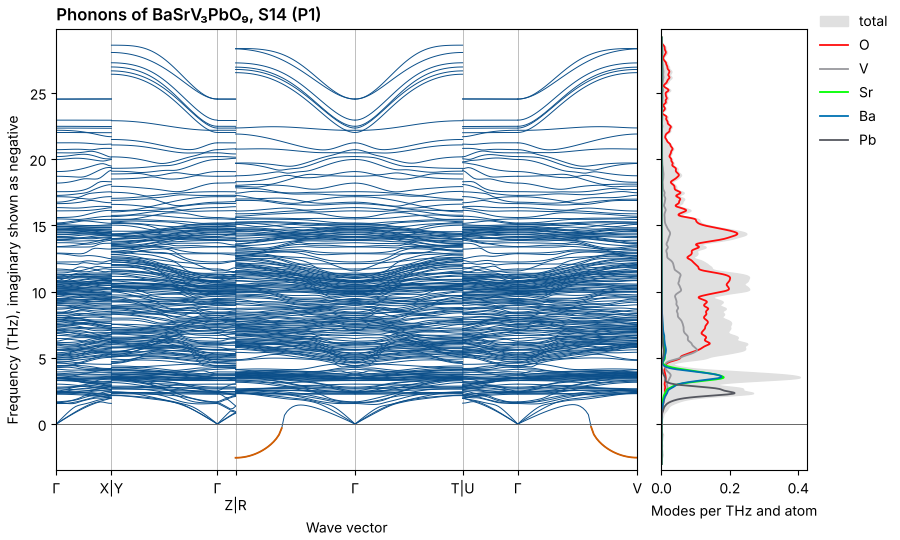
The phonon dispersion of S14, at +0.9 meV/atom, and its density of states by element, from finite displacements in a supercell of 960 atoms in the learned potential, with no splitting of longitudinal and transverse optical modes at Γ. Branches fall to 2.55i THz, and 0.1% of all modes lie below 0.3i THz, so it is dynamically unstable. The top tenth of the frequency range, which ends near 28.6 THz, is 80% O and 20% V by kinetic energy.

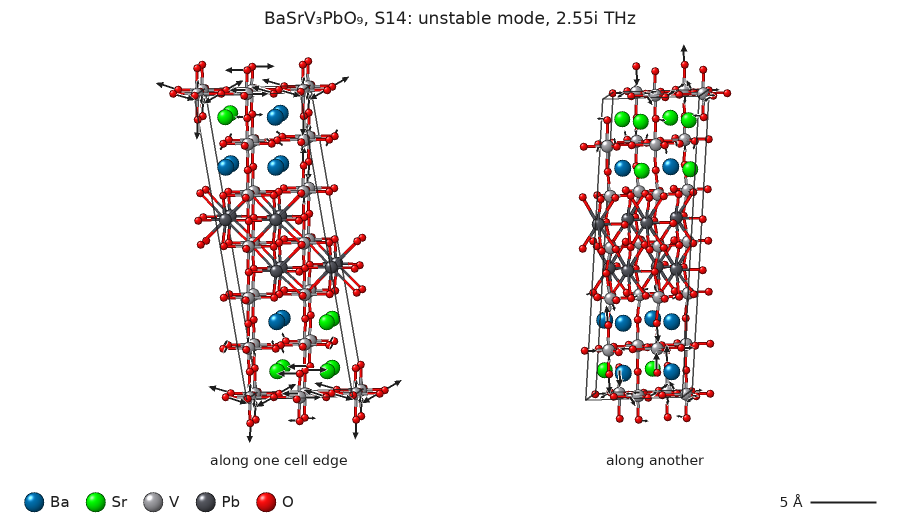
The softest mode of S14 among the wave vectors that the supercell holds, 2.55i THz at q = (0.5, 0.5, 0.5) in the primitive cell's axes, which is 55% O and 41% V by kinetic energy. Moved along it and relaxed, the structure gained nothing. The arrows give the atoms' displacements, much enlarged and seen along two edges of the cell. Those under 15% of the largest are left out.
